# Electron–phonon coupling and superconductivity: Li20Zr2Ti, polymorph F1

Li20Zr2Ti is treated as an alloy, with no charges.

## Electron–phonon coupling and superconductivity of Li20Zr2Ti in polymorph F1

Structure: F1-1 (P1), 23 atoms; these results are for that ordering alone

Phonons scatter a metal's electrons between states at the Fermi level, and the strength λ of that scattering sets their extra mass and whether they pair. It is λ = N Σ ⟨|∂H/∂q|²⟩/ω², summed over the modes of a supercell, where N is its density of states for one spin, q is a mode's mass-weighted amplitude, and the mean is over pairs of states at the Fermi level.

The modes are sorted by frequency into groups. A group's modes are displaced together, each by A/ω with a random sign, so that the mean square change ΔH of the Hamiltonian is A² times the group's sum, apart from cross terms that average out over patterns of signs. A is set so that no atom moves by more than 0.04 Å. VASP calculates each arrangement forward and reversed. Its Hamiltonian is rebuilt among the states at rest within 2 eV of the Fermi level, from its levels and the overlaps of the smooth orbitals, and ΔH is half the difference of the two.

Gaussians stand for the Fermi surface, and their width is their standard deviation. S is the weighted sum of |ΔH|² over pairs of different states, and P their weight. Pairs that lie too close in wave vector for the supercell to tell apart have the rest of the weight, n² − P, where n is the mesh's own density of states. They take D, the variance of the states' own shifts. So the mean square is [S + (n² − P) D]/n², or S/P where P exceeds n².

The modes are those of the learned potential PET-MAD. The same runs correct their stiffness: r is DFT's restoring work on a group, −Σ F·u over the atoms' forces and displacements, over the potential's, which is A² for each mode. A group's coupling is then λ = N × mean square/(A² r), and its frequency is the potential's times √r.

### The density of states

The electron density of the primitive cell of 23 atoms was converged on a mesh of 8×8×1, in r²SCAN+rVV10:

```
ENCUT = 500
EDIFF = 2.3e-06
NBANDS = 69
ISMEAR = 0
SIGMA = 0.15
METAGGA = R2SCAN
LUSE_VDW = True
BPARAM = 11.95
CPARAM = 0.0093
ISYM = -1
```

```
       N       E                     dE             d eps       ncg     rms          rms(c)
DAV:   1    -0.337770765452E+04   -0.33777E+04   -0.23519E+04  7920   0.258E+02    0.214E+02
DAV:   2    -0.101695630824E+04    0.23608E+04   -0.25898E+03  7065   0.142E+02    0.619E+01
DAV:   3    -0.576967554504E+03    0.43999E+03   -0.12687E+04  8880   0.150E+02    0.150E+02
DAV:   4    -0.585738772190E+03   -0.87712E+01   -0.71966E+03  8700   0.469E+02    0.562E+01
DAV:   5    -0.633731923114E+03   -0.47993E+02   -0.79021E+02  7860   0.141E+02    0.737E+01
DAV:   6    -0.328440096525E+03    0.30529E+03   -0.52154E+02  7140   0.316E+01    0.416E+01
DAV:   7    -0.176562874691E+03    0.15188E+03   -0.12583E+03  8205   0.237E+01    0.372E+01
DAV:   8    -0.219230996580E+03   -0.42668E+02   -0.84189E+02  7620   0.630E+01    0.293E+01
DAV:   9    -0.150927208749E+03    0.68304E+02   -0.24679E+02  7485   0.252E+01    0.120E+01
DAV:  10    -0.164924386648E+03   -0.13997E+02   -0.18238E+02  7635   0.231E+01    0.410E+01
DAV:  11    -0.145000061386E+03    0.19924E+02   -0.66715E+01  7560   0.362E+01    0.185E+01
DAV:  12    -0.158144794063E+03   -0.13145E+02   -0.99846E+01  6810   0.174E+01    0.123E+01
DAV:  13    -0.151356924908E+03    0.67879E+01   -0.10278E+01  7050   0.723E+00    0.875E+00
DAV:  14    -0.153076928092E+03   -0.17200E+01   -0.91493E+01  7485   0.117E+01    0.137E+01
DAV:  15    -0.160788538828E+03   -0.77116E+01   -0.12801E+02  7215   0.160E+01    0.410E+01
DAV:  16    -0.152599574913E+03    0.81890E+01   -0.72635E+00  8115   0.139E+01    0.302E+01
DAV:  17    -0.147725861506E+03    0.48737E+01   -0.80165E+00  8355   0.445E+00    0.194E+01
DAV:  18    -0.147993528845E+03   -0.26767E+00   -0.86906E-02  6465   0.123E+00    0.190E+01
DAV:  19    -0.144863288604E+03    0.31302E+01   -0.21100E+01  6945   0.513E+00    0.773E+00
DAV:  20    -0.145218482864E+03   -0.35519E+00   -0.61689E+00  6690   0.528E+00    0.765E+00
DAV:  21    -0.145342957867E+03   -0.12448E+00   -0.64767E-01  7050   0.259E+00    0.928E+00
DAV:  22    -0.144891514509E+03    0.45144E+00   -0.43485E-01  8085   0.170E+00    0.754E+00
DAV:  23    -0.144878628055E+03    0.12886E-01   -0.44048E-02  7620   0.108E+00    0.709E+00
DAV:  24    -0.144810563818E+03    0.68064E-01   -0.32678E-02  8100   0.848E-01    0.645E+00
DAV:  25    -0.144501419804E+03    0.30914E+00   -0.55898E-01  8070   0.224E+00    0.430E+00
DAV:  26    -0.144361509202E+03    0.13991E+00   -0.19473E-01  8055   0.223E+00    0.264E+00
DAV:  27    -0.144367319366E+03   -0.58102E-02   -0.16566E-02  7560   0.656E-01    0.245E+00
DAV:  28    -0.144362514606E+03    0.48048E-02   -0.99284E-04  7905   0.118E-01    0.240E+00
DAV:  29    -0.144317949128E+03    0.44565E-01   -0.55335E-02  7725   0.507E-01    0.182E+00
DAV:  30    -0.144298960530E+03    0.18989E-01   -0.18846E-02  7620   0.656E-01    0.140E+00
DAV:  31    -0.144268836624E+03    0.30124E-01   -0.12590E-01  7935   0.826E-01    0.552E-01
DAV:  32    -0.144268371478E+03    0.46515E-03   -0.38412E-03  7425   0.300E-01    0.434E-01
DAV:  33    -0.144267871322E+03    0.50016E-03   -0.12742E-03  7905   0.141E-01    0.342E-01
DAV:  34    -0.144268041136E+03   -0.16981E-03   -0.34294E-03  7635   0.238E-01    0.224E-01
DAV:  35    -0.144267288978E+03    0.75216E-03   -0.35633E-03  8445   0.221E-01    0.739E-02
DAV:  36    -0.144267223551E+03    0.65427E-04   -0.85898E-04  8040   0.134E-01    0.477E-02
DAV:  37    -0.144267203802E+03    0.19749E-04   -0.94373E-05  8775   0.464E-02    0.559E-02
DAV:  38    -0.144267129371E+03    0.74431E-04   -0.32771E-04  6930   0.504E-02    0.297E-02
DAV:  39    -0.144267112338E+03    0.17032E-04   -0.62586E-05  8415   0.348E-02    0.193E-02
DAV:  40    -0.144267089385E+03    0.22953E-04   -0.42016E-05  6480   0.203E-02    0.150E-02
DAV:  41    -0.144267078107E+03    0.11278E-04   -0.12101E-05  8115   0.186E-02    0.188E-02
DAV:  42    -0.144267081635E+03   -0.35274E-05   -0.14905E-05  5070   0.964E-03    0.209E-02
DAV:  43    -0.144267082553E+03   -0.91842E-06   -0.75823E-06  5010   0.148E-02
   1 F= -.14426708E+03 E0= -.14420355E+03  d E =-.127074E+00
 E-fermi :   1.3013
```

With that density and the kinetic-energy density held, the levels were found again on a mesh of 16×16×1, where the electrons fill them to 1.2749 eV. That mesh gives:

| Gaussians' width (eV) | States per eV, spin and cell at the Fermi level |
| --- | --- |
| 0.05 | 7.1821 |
| 0.1 | 6.7767 |
| 0.15 | 6.4746 |
| 0.2 | 6.2702 |
| 0.3 | 6.0568 |

With Gaussians of 0.1 eV, from −1 to +1 eV about the Fermi level in steps of 0.05 eV, it is:

```
6.027 5.944 5.847 5.782 5.727 5.652 5.585 5.592 5.707 5.875 5.990 5.979 5.865 5.737 5.681 5.735 5.885 6.097 6.346 6.596 6.777 6.795 6.604 6.246 5.838 5.516 5.374 5.406 5.517 5.581 5.519 5.346 5.168 5.114 5.240 5.492 5.760 5.984 6.177 6.348 6.494
```

λ and the Sommerfeld coefficient take the density of states at 0.1 eV, 0.589 per eV and atom, the narrowest width that agrees within a tenth with the 0.554 of the carriers' calculation, which interpolates the bands and smears them as at 300 K. Their difference is taken as its error, which that choice keeps under a tenth.

### The main supercell, of 115 atoms

Its vectors are 6.88, 6.90 and 50.26 Å long. The potential's phonons, in THz, are:

```
0.69 0.70 0.80 1.12 1.13 1.31 1.76 1.78 1.98 1.98 2.00 2.00 2.06 2.09 2.10 2.55
2.65 2.66 2.80 2.83 2.88 2.88 2.88 2.88 3.05 3.05 3.08 3.08 3.29 3.32 3.39 3.43
3.56 3.56 3.58 3.58 3.77 3.79 3.79 3.81 3.81 3.82 4.04 4.12 4.12 4.13 4.13 4.31
4.36 4.54 4.59 4.66 4.84 4.85 4.85 4.88 4.88 4.88 4.88 4.90 4.91 4.91 4.95 4.95
4.97 4.97 5.00 5.00 5.04 5.04 5.08 5.08 5.12 5.12 5.17 5.18 5.18 5.19 5.19 5.22
5.22 5.22 5.24 5.24 5.27 5.27 5.29 5.29 5.37 5.39 5.39 5.41 5.41 5.42 5.42 5.43
5.43 5.48 5.48 5.51 5.51 5.51 5.51 5.51 5.51 5.55 5.56 5.56 5.57 5.57 5.58 5.58
5.60 5.60 5.61 5.64 5.64 5.68 5.68 5.75 5.75 5.76 5.76 5.80 5.80 5.83 5.83 5.88
5.89 5.89 5.95 5.96 5.96 5.99 5.99 5.99 6.01 6.01 6.04 6.04 6.08 6.08 6.09 6.09
6.12 6.12 6.13 6.13 6.16 6.16 6.19 6.20 6.20 6.23 6.23 6.24 6.25 6.25 6.26 6.27
6.27 6.27 6.27 6.29 6.29 6.30 6.30 6.31 6.31 6.33 6.33 6.37 6.37 6.40 6.40 6.42
6.42 6.45 6.46 6.46 6.46 6.46 6.51 6.53 6.53 6.55 6.55 6.63 6.63 6.64 6.64 6.65
6.73 6.80 6.80 6.80 6.81 6.81 6.96 6.96 6.96 6.97 6.97 7.04 7.10 7.12 7.12 7.13
7.13 7.16 7.17 7.25 7.27 7.27 7.27 7.28 7.28 7.29 7.34 7.36 7.41 7.42 7.42 7.43
7.43 7.57 7.57 7.58 7.58 7.69 7.69 7.71 7.71 7.80 7.83 7.83 7.83 7.83 7.98 7.98
7.99 7.99 8.10 8.10 8.13 8.13 8.19 8.19 8.23 8.23 8.26 8.26 8.28 8.29 8.29 8.35
8.35 8.37 8.37 8.42 8.42 8.44 8.44 8.49 8.49 8.52 8.52 8.60 8.60 8.64 8.64 8.73
8.76 8.76 8.80 8.80 8.89 8.89 8.93 8.93 9.00 9.00 9.03 9.03 9.11 9.11 9.12 9.12
9.18 9.21 9.21 9.22 9.22 9.26 9.26 9.29 9.29 9.31 9.31 9.32 9.32 9.34 9.34 9.34
9.34 9.36 9.36 9.39 9.39 9.42 9.42 9.44 9.44 9.46 9.46 9.47 9.47 9.47 9.47 9.48
9.48 9.49 9.49 9.50 9.50 9.51 9.51 9.52 9.52 9.55 9.55 9.55 9.55 9.56 9.56 9.56
9.58 9.58 9.78 9.98 10.10 10.19
```

| Group | Modes | From (THz) | To (THz) | Geometric mean (THz) | Share on Li | Share on Ti | Share on Zr |
| --- | --- | --- | --- | --- | --- | --- | --- |
| 1 | 6 | 0.69 | 1.31 | 0.93 | 0.86 | 0.03 | 0.11 |
| 2 | 30 | 1.76 | 3.58 | 2.69 | 0.38 | 0.09 | 0.53 |
| 3 | 83 | 3.77 | 5.68 | 5.02 | 0.78 | 0.10 | 0.12 |
| 4 | 106 | 5.75 | 7.43 | 6.48 | 0.95 | 0.03 | 0.02 |
| 5 | 117 | 7.57 | 10.19 | 8.84 | 1.00 | 0.00 | 0.00 |

At rest, on a 4×4×1 mesh of 8 distinct wave vectors, VASP gave the lines below. Each batch of displaced runs had its own run at rest, so n and P can differ in their last digits from those shown.

```
       N       E                     dE             d eps       ncg     rms          rms(c)
DAV:   1    -0.950481719773E+03   -0.95048E+03   -0.15283E+02  8070   0.307E+01    0.732E+01
DAV:   2    -0.756217899855E+03    0.19426E+03   -0.75677E+01  9240   0.259E+01    0.442E+01
DAV:   3    -0.827785874301E+03   -0.71568E+02   -0.64841E+02  9495   0.109E+02    0.463E+01
DAV:   4    -0.737117189168E+03    0.90669E+02   -0.15391E+02  9045   0.231E+01    0.294E+01
DAV:   5    -0.725498793196E+03    0.11618E+02   -0.71558E+01  9435   0.143E+01    0.233E+01
DAV:   6    -0.722308873357E+03    0.31899E+01   -0.31311E+01  9750   0.116E+01    0.110E+01
DAV:   7    -0.722606156155E+03   -0.29728E+00   -0.11469E+01  9510   0.835E+00    0.987E+00
DAV:   8    -0.722027470108E+03    0.57869E+00   -0.24663E+00  9255   0.549E+00    0.657E+00
DAV:   9    -0.721627487153E+03    0.39998E+00   -0.31480E+00  8850   0.587E+00    0.445E+00
DAV:  10    -0.721057038489E+03    0.57045E+00   -0.12730E+00  9180   0.395E+00    0.169E+00
DAV:  11    -0.721068213704E+03   -0.11175E-01   -0.40801E-01  9660   0.176E+00    0.107E+00
DAV:  12    -0.721056251874E+03    0.11962E-01   -0.91337E-02  9330   0.940E-01    0.589E-01
DAV:  13    -0.721056126159E+03    0.12572E-03   -0.37764E-02  9090   0.485E-01    0.362E-01
DAV:  14    -0.721053002571E+03    0.31236E-02   -0.23914E-02  9510   0.422E-01    0.214E-01
DAV:  15    -0.721052576112E+03    0.42646E-03   -0.42130E-03  9315   0.198E-01    0.131E-01
DAV:  16    -0.721053438742E+03   -0.86263E-03   -0.40164E-03  8430   0.209E-01    0.166E-01
DAV:  17    -0.721053226531E+03    0.21221E-03   -0.10258E-03  8580   0.114E-01    0.127E-01
DAV:  18    -0.721052786082E+03    0.44045E-03   -0.64282E-04  7965   0.902E-02    0.307E-02
DAV:  19    -0.721052816084E+03   -0.30002E-04   -0.26600E-04  8310   0.381E-02    0.109E-02
DAV:  20    -0.721052855751E+03   -0.39666E-04   -0.39384E-05  7140   0.211E-02    0.105E-02
DAV:  21    -0.721052852155E+03    0.35953E-05   -0.44437E-06  5040   0.150E-02
   1 F= -.72105285E+03 E0= -.72070747E+03  d E =-.690760E+00
 E-fermi :   1.2596
```

The root mean square force is 0.013 eV/Å. The levels within 0.45 eV of the Fermi level, measured from it, are:

```
(0.125, −0.375, 0): −0.442 −0.416 −0.306 −0.266 −0.204 −0.199 −0.195 −0.180 −0.150 −0.125 −0.115 −0.095 −0.088 −0.054 −0.018 −0.015 0.022 0.044 0.092 0.121 0.122 0.152 0.160 0.227 0.258 0.391 0.398 0.425 0.430
(0.125, −0.125, 0): −0.416 −0.391 −0.390 −0.330 −0.320 −0.293 −0.249 −0.243 −0.218 −0.214 −0.178 −0.135 −0.126 −0.037 −0.031 0.005 0.022 0.082 0.104 0.116 0.134 0.142 0.157 0.171 0.207 0.219 0.245 0.251 0.306 0.311 0.330 0.339 0.391 0.424 0.442
(0.125, 0.125, 0): −0.414 −0.376 −0.364 −0.355 −0.329 −0.323 −0.255 −0.242 −0.213 −0.176 −0.175 −0.124 −0.100 −0.036 −0.028 −0.025 −0.006 0.042 0.113 0.113 0.138 0.160 0.189 0.205 0.217 0.238 0.238 0.257 0.310 0.317 0.330 0.338 0.403 0.430
(0.125, 0.375, 0): −0.381 −0.376 −0.348 −0.290 −0.286 −0.184 −0.165 −0.163 −0.136 −0.093 −0.069 −0.030 −0.007 0.020 0.085 0.128 0.197 0.203 0.209 0.239 0.269 0.291 0.329 0.362 0.449
(0.375, −0.375, 0): −0.395 −0.392 −0.309 −0.306 −0.269 −0.227 −0.215 −0.090 −0.052 −0.032 0.031 0.116 0.195 0.250 0.269 0.362 0.373 0.442 0.450
(0.375, −0.125, 0): −0.382 −0.370 −0.357 −0.296 −0.291 −0.228 −0.200 −0.160 −0.149 −0.106 −0.054 −0.041 0.014 0.024 0.085 0.094 0.134 0.163 0.203 0.208 0.286 0.306 0.368 0.387 0.414 0.449
(0.375, 0.125, 0): −0.422 −0.396 −0.293 −0.281 −0.250 −0.205 −0.199 −0.190 −0.190 −0.154 −0.121 −0.082 −0.058 −0.020 −0.012 0.013 0.021 0.049 0.079 0.118 0.125 0.151 0.159 0.239 0.246 0.258 0.367 0.429 0.444
(0.375, 0.375, 0): −0.391 −0.355 −0.314 −0.311 −0.249 −0.242 −0.211 −0.087 −0.072 −0.006 0.026 0.114 0.187 0.238 0.271 0.296 0.389
```

With Gaussians of 0.15 eV this mesh has n = 30.9365 states per eV and spin, and its pairs of different states have the weight P = 968.6602 per eV².

As an example of the elements, these are the sizes in meV of pattern 1's ΔH among the levels nearest the Fermi level at (0.125, −0.375, 0), which lie at −0.088, −0.054, −0.018, −0.015, 0.022 and 0.044 eV:

```
Group 1
   0.20    0.49    0.00    0.24    0.94    0.72
   0.49    0.25    0.00    0.41    1.01    0.43
   0.00    0.00    0.30    0.00    0.01    0.01
   0.24    0.41    0.00    0.35    0.47    0.22
   0.94    1.01    0.01    0.47    0.15    0.18
   0.72    0.43    0.01    0.22    0.18    0.10
Group 2
   0.35    1.70    0.82    0.52    1.91    1.45
   1.70    0.10    0.66    0.35    1.66    2.11
   0.82    0.66    0.85    1.05    0.54    1.31
   0.52    0.35    1.05    3.90    0.97    1.36
   1.91    1.66    0.54    0.97    3.31    4.63
   1.45    2.11    1.31    1.36    4.63    2.77
Group 3
   0.76    0.74    1.75    1.16    1.01    0.52
   0.74    0.55    0.88    0.71    0.39    0.66
   1.75    0.88    0.92    0.61    0.56    1.91
   1.16    0.71    0.61    0.32    0.80    0.49
   1.01    0.39    0.56    0.80    0.80    0.41
   0.52    0.66    1.91    0.49    0.41    0.75
Group 4
   0.95    0.65    0.14    0.71    0.69    0.51
   0.65    0.00    0.03    0.83    0.33    0.40
   0.14    0.03    0.25    0.08    0.11    0.12
   0.71    0.83    0.08    0.50    0.68    1.24
   0.69    0.33    0.11    0.68    1.66    1.09
   0.51    0.40    0.12    1.24    1.09    0.56
Group 5
   0.31    0.06    0.51    0.51    0.58    0.43
   0.06    0.10    0.33    0.07    0.29    0.47
   0.51    0.33    0.00    0.46    0.79    0.53
   0.51    0.07    0.46    0.10    0.40    0.59
   0.58    0.29    0.79    0.40    0.45    0.46
   0.43    0.47    0.53    0.59    0.46    0.70
```

Pattern 1. VASP's last line for each group, forward and then reversed:

```
   1 F= -.72104994E+03 E0= -.72070446E+03  d E =-.690966E+00
   1 F= -.72105164E+03 E0= -.72070635E+03  d E =-.690580E+00
   1 F= -.72103890E+03 E0= -.72069366E+03  d E =-.690484E+00
   1 F= -.72103953E+03 E0= -.72069412E+03  d E =-.690809E+00
   1 F= -.72102148E+03 E0= -.72067644E+03  d E =-.690078E+00
   1 F= -.72103587E+03 E0= -.72069023E+03  d E =-.691283E+00
   1 F= -.72101577E+03 E0= -.72067023E+03  d E =-.691072E+00
   1 F= -.72102032E+03 E0= -.72067514E+03  d E =-.690353E+00
   1 F= -.72100965E+03 E0= -.72066438E+03  d E =-.690549E+00
   1 F= -.72101328E+03 E0= -.72066772E+03  d E =-.691110E+00
```

| Group | A² (meV) | DFT's work (meV) | S (meV²/eV²) | D (meV²) | Mean square (meV²) | Its λ |
| --- | --- | --- | --- | --- | --- | --- |
| 1 | 0.3520 | 5.34 | 466.807 | 0.380 | 0.482 | 0.0205 |
| 2 | 0.5707 | 24.55 | 2437.405 | 1.356 | 2.516 | 0.0979 |
| 3 | 0.5021 | 46.55 | 2207.094 | 0.786 | 2.278 | 0.1346 |
| 4 | 0.6033 | 68.20 | 1200.825 | 0.769 | 1.240 | 0.0639 |
| 5 | 0.6202 | 78.48 | 1181.412 | 0.267 | 1.220 | 0.0610 |

Pattern 2. VASP's last line for each group, forward and then reversed:

```
   1 F= -.72105079E+03 E0= -.72070548E+03  d E =-.690622E+00
   1 F= -.72104528E+03 E0= -.72069984E+03  d E =-.690884E+00
   1 F= -.72102770E+03 E0= -.72068214E+03  d E =-.691130E+00
   1 F= -.72103471E+03 E0= -.72068969E+03  d E =-.690052E+00
   1 F= -.72103152E+03 E0= -.72068630E+03  d E =-.690442E+00
   1 F= -.72103114E+03 E0= -.72068571E+03  d E =-.690859E+00
   1 F= -.72101726E+03 E0= -.72067173E+03  d E =-.691053E+00
   1 F= -.72102642E+03 E0= -.72068119E+03  d E =-.690473E+00
   1 F= -.72101092E+03 E0= -.72066541E+03  d E =-.691025E+00
   1 F= -.72100969E+03 E0= -.72066432E+03  d E =-.690736E+00
```

| Group | A² (meV) | DFT's work (meV) | S (meV²/eV²) | D (meV²) | Mean square (meV²) | Its λ |
| --- | --- | --- | --- | --- | --- | --- |
| 1 | 0.3835 | 4.61 | 499.691 | 0.470 | 0.516 | 0.0201 |
| 2 | 0.8542 | 41.46 | 4450.137 | 3.419 | 4.594 | 0.1194 |
| 3 | 0.4222 | 40.94 | 1540.056 | 0.712 | 1.590 | 0.1117 |
| 4 | 0.5415 | 63.85 | 1004.679 | 0.548 | 1.037 | 0.0596 |
| 5 | 0.6308 | 81.44 | 1202.302 | 0.322 | 1.241 | 0.0610 |

Here N = 5 × 6.7767 = 33.8834 per eV, which is kept at every width. Pattern 3 wasn't run to its end, and isn't used. Averaged over the patterns:

| Group | r | Frequency times √r (THz) | λ at 0.05 eV | λ at 0.1 eV | λ at 0.15 eV | λ at 0.2 eV | λ at 0.3 eV |
| --- | --- | --- | --- | --- | --- | --- | --- |
| 1 | 2.264 | 1.40 | 0.0122 | 0.0206 | 0.0203 | 0.0182 | 0.0146 |
| 2 | 1.526 | 3.33 | 0.0799 | 0.1020 | 0.1087 | 0.1086 | 0.1075 |
| 3 | 1.143 | 5.37 | 0.1233 | 0.1203 | 0.1231 | 0.1257 | 0.1278 |
| 4 | 1.089 | 6.76 | 0.0459 | 0.0585 | 0.0617 | 0.0630 | 0.0642 |
| 5 | 1.093 | 9.24 | 0.0516 | 0.0565 | 0.0610 | 0.0658 | 0.0722 |
| Sum |  |  | 0.3128 | 0.3578 | 0.3748 | 0.3814 | 0.3863 |

### The small supercell, of 46 atoms

Its vectors are 4.35, 4.37 and 50.26 Å long. The potential's phonons, in THz, are:

```
0.69 0.70 0.80 1.12 1.13 1.31 1.76 1.78 2.06 2.09 2.10 2.55 2.65 2.66 2.80 2.83
2.84 3.29 3.32 3.39 3.43 3.69 3.77 3.82 4.04 4.31 4.33 4.36 4.41 4.54 4.59 4.66
4.84 4.90 5.17 5.22 5.37 5.49 5.53 5.55 5.61 5.78 5.80 5.88 5.95 5.99 6.05 6.19
6.24 6.26 6.45 6.51 6.65 6.73 6.80 6.81 6.83 6.85 6.91 6.96 6.96 6.96 6.97 6.99
7.04 7.06 7.10 7.11 7.15 7.16 7.17 7.17 7.22 7.23 7.25 7.26 7.27 7.27 7.29 7.29
7.32 7.33 7.34 7.35 7.36 7.41 7.43 7.45 7.57 7.58 7.76 7.77 7.80 7.93 7.95 8.04
8.15 8.17 8.18 8.28 8.42 8.44 8.66 8.68 8.74 8.88 8.90 9.11 9.13 9.18 9.29 9.32
9.48 9.51 9.56 9.63 9.66 9.77 9.78 9.80 9.93 9.96 9.98 10.07 10.10 10.10 10.13 10.15
10.18 10.19 10.21 10.22 10.26 10.27 10.30
```

| Group | Modes | From (THz) | To (THz) | Geometric mean (THz) | Share on Li | Share on Ti | Share on Zr |
| --- | --- | --- | --- | --- | --- | --- | --- |
| 1 | 6 | 0.69 | 1.31 | 0.93 | 0.86 | 0.03 | 0.11 |
| 2 | 11 | 1.76 | 2.84 | 2.34 | 0.73 | 0.01 | 0.26 |
| 3 | 20 | 3.29 | 5.37 | 4.22 | 0.69 | 0.16 | 0.15 |
| 4 | 59 | 5.49 | 8.04 | 6.88 | 0.90 | 0.04 | 0.07 |
| 5 | 39 | 8.15 | 10.30 | 9.43 | 1.00 | 0.00 | 0.00 |

At rest, on a 6×6×1 mesh of 18 distinct wave vectors, VASP gave the lines below. Each batch of displaced runs had its own run at rest, so n and P can differ in their last digits from those shown.

```
       N       E                     dE             d eps       ncg     rms          rms(c)
DAV:   1    -0.101291242591E+04   -0.10129E+04   -0.42796E+03  8640   0.900E+01    0.887E+01
DAV:   2    -0.728551951373E+03    0.28436E+03   -0.23297E+03  9165   0.241E+02    0.758E+01
DAV:   3    -0.447692018757E+03    0.28086E+03   -0.43983E+02  8550   0.345E+01    0.363E+01
DAV:   4    -0.347187179375E+03    0.10050E+03   -0.32346E+02  8805   0.482E+01    0.264E+01
DAV:   5    -0.296856965119E+03    0.50330E+02   -0.11580E+02  8925   0.296E+01    0.242E+01
DAV:   6    -0.297688319532E+03   -0.83135E+00   -0.91649E+01  7920   0.146E+01    0.219E+01
DAV:   7    -0.297300724601E+03    0.38759E+00   -0.99051E+01  7200   0.112E+01    0.276E+01
DAV:   8    -0.333760779300E+03   -0.36460E+02   -0.16512E+02  7875   0.123E+01    0.255E+01
DAV:   9    -0.289070124211E+03    0.44691E+02   -0.81929E+01  8460   0.123E+01    0.857E+00
DAV:  10    -0.291276710934E+03   -0.22066E+01   -0.42557E+00  8340   0.561E+00    0.717E+00
DAV:  11    -0.298403065918E+03   -0.71264E+01   -0.16721E+01  9255   0.418E+00    0.160E+01
DAV:  12    -0.288715952495E+03    0.96871E+01   -0.41555E+01  8415   0.687E+00    0.437E+00
DAV:  13    -0.288706425378E+03    0.95271E-02   -0.39936E+00  8115   0.401E+00    0.455E+00
DAV:  14    -0.288687296562E+03    0.19129E-01   -0.64841E+00  8160   0.207E+00    0.254E+00
DAV:  15    -0.288466803392E+03    0.22049E+00   -0.56458E-01  8580   0.163E+00    0.180E+00
DAV:  16    -0.288498058117E+03   -0.31255E-01   -0.18644E+00  8955   0.123E+00    0.157E+00
DAV:  17    -0.288475238653E+03    0.22819E-01   -0.18190E-01  8205   0.834E-01    0.145E+00
DAV:  18    -0.288529494394E+03   -0.54256E-01   -0.12146E-01  8880   0.357E-01    0.177E+00
DAV:  19    -0.288446975407E+03    0.82519E-01   -0.13729E-01  8430   0.426E-01    0.114E+00
DAV:  20    -0.288397954003E+03    0.49021E-01   -0.31989E-01  8865   0.592E-01    0.988E-02
DAV:  21    -0.288403439975E+03   -0.54860E-02   -0.45958E-02  7605   0.350E-01    0.470E-01
DAV:  22    -0.288398390881E+03    0.50491E-02   -0.46876E-02  8085   0.225E-01    0.115E-01
DAV:  23    -0.288398336935E+03    0.53946E-04   -0.87462E-04  8280   0.937E-02    0.590E-02
DAV:  24    -0.288398134037E+03    0.20290E-03   -0.23739E-03  8280   0.720E-02    0.655E-02
DAV:  25    -0.288398219775E+03   -0.85738E-04   -0.14842E-03  7695   0.498E-02    0.319E-02
DAV:  26    -0.288398358123E+03   -0.13835E-03   -0.97174E-05  7035   0.183E-02    0.364E-02
DAV:  27    -0.288398214226E+03    0.14390E-03   -0.71292E-05  6105   0.202E-02    0.260E-02
DAV:  28    -0.288398162320E+03    0.51906E-04   -0.14812E-04  4110   0.163E-02    0.594E-03
DAV:  29    -0.288398147414E+03    0.14907E-04   -0.20828E-05  4455   0.105E-02    0.338E-03
DAV:  30    -0.288398154516E+03   -0.71017E-05   -0.21152E-06  3540   0.758E-03    0.219E-03
DAV:  31    -0.288398146896E+03    0.76195E-05   -0.50478E-07  3480   0.588E-03    0.904E-04
DAV:  32    -0.288398144948E+03    0.19478E-05   -0.22656E-07  3495   0.451E-03
   1 F= -.28839814E+03 E0= -.28825047E+03  d E =-.295355E+00
 E-fermi :   1.2696
```

The root mean square force is 0.014 eV/Å. The levels within 0.45 eV of the Fermi level, measured from it, are:

```
(0.083, −0.417, 0): −0.410 −0.404 −0.297 −0.280 −0.059 −0.051 0.161 0.235
(0.083, −0.25, 0): −0.327 −0.250 −0.168 −0.116 −0.076 0.053 0.121 0.237 0.329 0.430
(0.083, −0.083, 0): −0.040 0.332
(0.083, 0.083, 0): −0.040 0.332
(0.083, 0.25, 0): −0.328 −0.249 −0.168 −0.116 −0.076 0.053 0.121 0.237 0.329 0.430
(0.083, 0.417, 0): −0.410 −0.404 −0.297 −0.280 −0.059 −0.052 0.161 0.235
(0.25, −0.417, 0): −0.384 −0.225 −0.223 −0.109 −0.034 −0.005 0.123 0.145 0.238 0.320 0.418
(0.25, −0.25, 0): −0.364 −0.099 −0.024 −0.009 0.058 0.205 0.232 0.251 0.279 0.325 0.341 0.354 0.394 0.441
(0.25, −0.083, 0): −0.345 −0.265 −0.130 −0.105 0.001 0.020 0.234 0.254 0.262
(0.25, 0.083, 0): −0.346 −0.265 −0.131 −0.105 0.001 0.020 0.234 0.254 0.262
(0.25, 0.25, 0): −0.364 −0.099 −0.024 −0.009 0.058 0.205 0.232 0.250 0.279 0.325 0.341 0.354 0.394 0.440
(0.25, 0.417, 0): −0.384 −0.225 −0.223 −0.110 −0.034 −0.005 0.122 0.145 0.239 0.320 0.417
(0.417, −0.417, 0): −0.423 −0.411 −0.398 −0.353 −0.348 −0.339 −0.272 −0.257 −0.213 −0.188 −0.169 −0.090 −0.066 −0.017 −0.008 −0.003 0.041 0.078 0.106 0.111 0.115 0.228 0.287 0.379
(0.417, −0.25, 0): −0.388 −0.199 −0.191 −0.129 −0.054 0.014 0.101 0.157 0.286 0.334 0.386
(0.417, −0.083, 0): −0.439 −0.437 −0.305 −0.187 −0.152 −0.014 0.228 0.299 0.342
(0.417, 0.083, 0): −0.439 −0.437 −0.305 −0.186 −0.152 −0.014 0.228 0.299 0.342
(0.417, 0.25, 0): −0.388 −0.199 −0.191 −0.129 −0.054 0.014 0.100 0.158 0.287 0.334 0.385
(0.417, 0.417, 0): −0.423 −0.411 −0.397 −0.356 −0.348 −0.335 −0.274 −0.253 −0.212 −0.192 −0.168 −0.089 −0.064 −0.018 −0.018 0.001 0.050 0.072 0.107 0.111 0.115 0.228 0.286 0.381
```

With Gaussians of 0.15 eV this mesh has n = 12.7020 states per eV and spin, and its pairs of different states have the weight P = 188.5038 per eV².

As an example of the elements, these are the sizes in meV of pattern 1's ΔH among the levels nearest the Fermi level at (0.417, −0.417, 0), which lie at −0.066, −0.017, −0.008, −0.003, 0.041 and 0.078 eV:

```
Group 1
   0.20    0.00    0.12    0.08    0.27    0.67
   0.00    0.30    0.00    0.00    0.00    0.00
   0.12    0.00    0.25    0.07    0.07    0.21
   0.08    0.00    0.07    0.65    0.12    0.57
   0.27    0.00    0.07    0.12    0.40    0.11
   0.67    0.00    0.21    0.57    0.11    0.70
Group 2
   0.70    0.48    0.21    0.17    0.34    0.79
   0.48    0.84    0.53    1.07    0.74    0.43
   0.21    0.53    2.40    0.48    0.39    0.23
   0.17    1.07    0.48    0.44    0.64    0.30
   0.34    0.74    0.39    0.64    3.71    0.74
   0.79    0.43    0.23    0.30    0.74    4.61
Group 3
   4.90    0.83    3.96    5.29    1.25    1.00
   0.83    0.88    0.48    3.08    2.02    0.24
   3.96    0.48    2.79    1.09    2.21    0.48
   5.29    3.08    1.09    1.30    1.42    2.00
   1.25    2.02    2.21    1.42    0.60    0.59
   1.00    0.24    0.48    2.00    0.59    1.30
Group 4
   1.54    2.87    0.17    0.44    0.36    1.64
   2.87    0.42    0.34    1.13    0.52    2.11
   0.17    0.34    0.32    1.55    0.78    0.53
   0.44    1.13    1.55    0.36    0.93    0.59
   0.36    0.52    0.78    0.93    0.59    0.99
   1.64    2.11    0.53    0.59    0.99    0.44
Group 5
   2.55    1.74    1.17    0.10    0.57    0.97
   1.74    0.15    0.61    0.66    0.99    0.91
   1.17    0.61    0.56    1.16    0.90    1.99
   0.10    0.66    1.16    0.50    0.93    0.27
   0.57    0.99    0.90    0.93    1.10    0.79
   0.97    0.91    1.99    0.27    0.79    0.09
```

Pattern 1. VASP's last line for each group, forward and then reversed:

```
   1 F= -.28840469E+03 E0= -.28825697E+03  d E =-.295437E+00
   1 F= -.28839003E+03 E0= -.28824242E+03  d E =-.295224E+00
   1 F= -.28839840E+03 E0= -.28825102E+03  d E =-.294759E+00
   1 F= -.28839322E+03 E0= -.28824543E+03  d E =-.295562E+00
   1 F= -.28838492E+03 E0= -.28823778E+03  d E =-.294276E+00
   1 F= -.28838992E+03 E0= -.28824221E+03  d E =-.295435E+00
   1 F= -.28838223E+03 E0= -.28823445E+03  d E =-.295565E+00
   1 F= -.28837751E+03 E0= -.28822989E+03  d E =-.295247E+00
   1 F= -.28837696E+03 E0= -.28822931E+03  d E =-.295310E+00
   1 F= -.28837421E+03 E0= -.28822655E+03  d E =-.295325E+00
```

| Group | A² (meV) | DFT's work (meV) | S (meV²/eV²) | D (meV²) | Mean square (meV²) | Its λ |
| --- | --- | --- | --- | --- | --- | --- |
| 1 | 0.1019 | −0.25 | 158.278 | 0.643 | 0.840 | 0.1089 |
| 2 | 0.3262 | 3.45 | 534.176 | 3.053 | 2.834 | 0.0927 |
| 3 | 0.8142 | 15.77 | 1982.256 | 4.405 | 10.516 | 0.1623 |
| 4 | 0.5144 | 32.94 | 612.917 | 0.711 | 3.251 | 0.0802 |
| 5 | 1.0325 | 42.86 | 285.390 | 0.779 | 1.514 | 0.0179 |

Pattern 2. VASP's last line for each group, forward and then reversed:

```
   1 F= -.28840146E+03 E0= -.28825385E+03  d E =-.295219E+00
   1 F= -.28838849E+03 E0= -.28824077E+03  d E =-.295427E+00
   1 F= -.28839876E+03 E0= -.28825141E+03  d E =-.294719E+00
   1 F= -.28839277E+03 E0= -.28824498E+03  d E =-.295567E+00
   1 F= -.28839160E+03 E0= -.28824370E+03  d E =-.295809E+00
   1 F= -.28839215E+03 E0= -.28824491E+03  d E =-.294464E+00
   1 F= -.28837771E+03 E0= -.28823009E+03  d E =-.295240E+00
   1 F= -.28837988E+03 E0= -.28823211E+03  d E =-.295555E+00
   1 F= -.28836756E+03 E0= -.28821986E+03  d E =-.295399E+00
   1 F= -.28836605E+03 E0= -.28821844E+03  d E =-.295216E+00
```

| Group | A² (meV) | DFT's work (meV) | S (meV²/eV²) | D (meV²) | Mean square (meV²) | Its λ |
| --- | --- | --- | --- | --- | --- | --- |
| 1 | 0.1013 | 1.10 | 150.797 | 0.839 | 0.800 | 0.1043 |
| 2 | 0.2889 | 5.69 | 520.370 | 2.308 | 2.760 | 0.1019 |
| 3 | 0.4868 | 10.98 | 1066.440 | 4.972 | 5.657 | 0.1461 |
| 4 | 0.5866 | 36.95 | 706.232 | 1.366 | 3.747 | 0.0811 |
| 5 | 1.3463 | 60.40 | 358.598 | 1.009 | 1.902 | 0.0172 |

Pattern 3. VASP's last line for each group, forward and then reversed:

```
   1 F= -.28840449E+03 E0= -.28825693E+03  d E =-.295124E+00
   1 F= -.28838851E+03 E0= -.28824076E+03  d E =-.295497E+00
   1 F= -.28839765E+03 E0= -.28824981E+03  d E =-.295671E+00
   1 F= -.28839322E+03 E0= -.28824597E+03  d E =-.294498E+00
   1 F= -.28838740E+03 E0= -.28824009E+03  d E =-.294622E+00
   1 F= -.28838513E+03 E0= -.28823760E+03  d E =-.295052E+00
   1 F= -.28837824E+03 E0= -.28823059E+03  d E =-.295314E+00
   1 F= -.28838388E+03 E0= -.28823612E+03  d E =-.295529E+00
   1 F= -.28835407E+03 E0= -.28820641E+03  d E =-.295336E+00
   1 F= -.28835849E+03 E0= -.28821086E+03  d E =-.295266E+00
```

| Group | A² (meV) | DFT's work (meV) | S (meV²/eV²) | D (meV²) | Mean square (meV²) | Its λ |
| --- | --- | --- | --- | --- | --- | --- |
| 1 | 0.1575 | 1.58 | 246.421 | 0.839 | 1.307 | 0.1097 |
| 2 | 0.4219 | 4.91 | 717.806 | 3.657 | 3.808 | 0.0963 |
| 3 | 0.9519 | 21.68 | 2289.831 | 6.481 | 12.147 | 0.1604 |
| 4 | 0.4722 | 29.26 | 505.584 | 0.915 | 2.682 | 0.0721 |
| 5 | 1.8356 | 80.55 | 520.763 | 1.664 | 2.763 | 0.0183 |

Here N = 2 × 6.7767 = 13.5534 per eV, which is kept at every width. Averaged over the patterns:

| Group | r | Frequency times √r (THz) | λ at 0.05 eV | λ at 0.1 eV | λ at 0.15 eV | λ at 0.2 eV | λ at 0.3 eV |
| --- | --- | --- | --- | --- | --- | --- | --- |
| 1 | 1.026 | 0.94 | 0.0958 | 0.1245 | 0.1076 | 0.0910 | 0.0696 |
| 2 | 1.271 | 2.64 | 0.1015 | 0.1096 | 0.0970 | 0.0844 | 0.0705 |
| 3 | 1.078 | 4.39 | 0.1954 | 0.1753 | 0.1563 | 0.1433 | 0.1302 |
| 4 | 1.068 | 7.11 | 0.0682 | 0.0701 | 0.0778 | 0.0884 | 0.1052 |
| 5 | 1.113 | 9.95 | 0.0172 | 0.0169 | 0.0178 | 0.0188 | 0.0215 |
| Sum |  |  | 0.4781 | 0.4964 | 0.4564 | 0.4259 | 0.3970 |

### The coupling and the temperature

| Gaussians' width (eV) | States per eV and atom at the Fermi level | λ in 115 atoms, at a fixed density of states | λ in 46 atoms, at a fixed density of states |
| --- | --- | --- | --- |
| 0.05 | 0.6245 | 0.313 | 0.478 |
| 0.1 | 0.5893 | 0.358 | 0.496 |
| 0.15 | 0.5630 | 0.375 | 0.456 |
| 0.2 | 0.5452 | 0.381 | 0.426 |
| 0.3 | 0.5267 | 0.386 | 0.397 |

The main supercell's patterns give 0.378 and 0.372 at 0.15 eV, and their mean is λ = 0.375. Each group's standard deviation over the patterns, as a share of its mean and pooled over the supercells, is 0.02, 0.09, 0.09, 0.06 and 0.03. Times its part of λ and over √2, these give 0.0003, 0.0069, 0.0078, 0.0026 and 0.0011, which in quadrature are the sampling error. The other errors are the difference from the smaller supercell, the average's largest change over the widths at which its mesh keeps half its density of states, and the density of states' error, given above:

| Sampling | Difference from the smaller cell, its sampling included | Gaussians' width in the average | In the density of states | In quadrature |
| --- | --- | --- | --- | --- |
| 0.011 | 0.082 | 0.062 | 0.023 | 0.106 |

At 47.99 K for each THz the groups' frequencies are 67, 160, 258, 324 and 444 K. Weighted by their parts of λ, their logarithmic mean is ω_log = 237 K and their root mean square is ω₂ = 281 K.

Allen and Dynes's formula is Tc = f₁ f₂ (ω_log/1.2) exp[−1.04 (1 + λ)/(λ − μ* (1 + 0.62 λ))], with f₁ = [1 + (λ/(2.46 (1 + 3.8 μ*)))^(3/2)]^(1/3) and f₂ = 1 + (ω₂/ω_log − 1) λ²/(λ² + (1.82 (1 + 6.3 μ*) ω₂/ω_log)²). It is zero where the denominator isn't positive. For μ* = 0.1 the denominator is 0.252, f₁ = 1.012 and f₂ = 1.002. In K, at λ and at the two ends of its bar:

| Coulomb repulsion μ*, a setting | At λ = 0.37 | At λ = 0.27 | At λ = 0.48 |
| --- | --- | --- | --- |
| 0 | 4.5 | 1.5 | 8.3 |
| 0.1 | 0.68 | 0.03 | 2.5 |
| 0.13 | 0.26 | under 0.01 | 1.4 |
| 0.16 | 0.06 | under 0.01 | 0.71 |

The electrons' heat capacity is γT, with γ = (π²k²/3) × 0.5893 per eV and atom × (1 + λ) = 1.910 mJ/K² for a mole of atoms.

The density's relative error, 0.061, moves both factors, and λ's other errors come to 0.103, so γ's bar is 1.389 × √(0.103² + [0.061 × (1 + 2λ)]²) = 0.205 mJ/K². The smaller supercell has ω_log = 147 K.

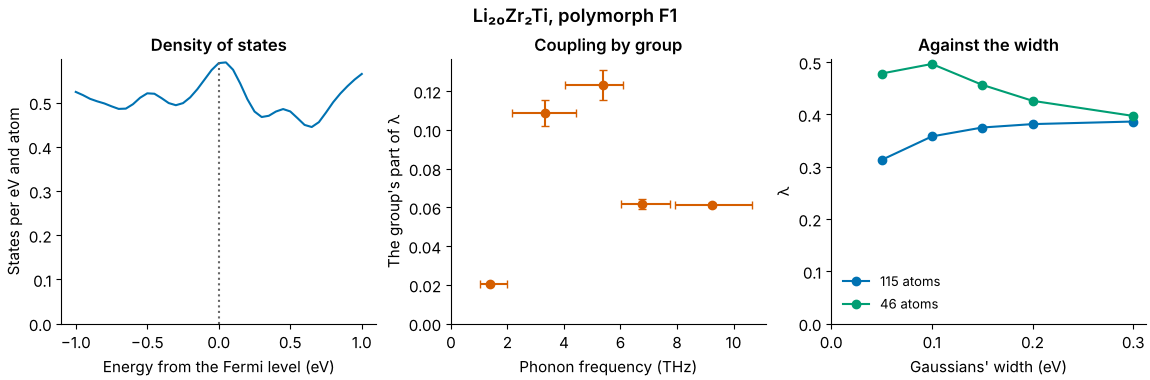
The density of states of both spins, with Gaussians of 0.1 eV (left). Each group of phonons' part of the coupling λ in the main supercell, with its range of frequencies and its sampling error (middle). The whole of λ against the width of the Gaussians that stand for the Fermi surface, at a fixed density of states (right).

### Limits

The main supercell holds 5 of the phonons' wave vectors, and the smaller one 2. In the smaller one, pairs of different states have 100% of the weight, against 100% in the main one, and the states' own shifts stand in for the rest.

The Coulomb repulsion μ* wasn't calculated, so the temperature is given for several settings, and always with the same mean phonon.

Every mode takes its group's mean correction to the stiffness, though the coupling itself softens the modes that couple most. Using the mean therefore tends to underestimate λ, which no bar covers.

The theory is isotropic and harmonic. Spin polarisation, spin fluctuations and spin–orbit coupling are left out, and no bar covers those or the functional's error.

Relaxed in PET-MAD the atoms moved by up to 0.10 Å, so its curvatures were taken at DFT's positions.

### Wall time and hardware

Phonons by finite displacements in PET-MAD, supercells of 115 and 46 atoms: 65 s of wall time on 16 virtual x86-64 CPUs (AMD EPYC), loading included
VASP, r²SCAN+rVV10, 23 atoms on 128 wave vectors: 1196 s of wall time on 60 virtual x86-64 CPUs
VASP, r²SCAN+rVV10, displaced supercell of 115 atoms on 8 wave vectors: a median of 1219 s of wall time each over 20 runs, on 60 virtual x86-64 CPUs
VASP, r²SCAN+rVV10, displaced supercell of 46 atoms on 18 wave vectors: a median of 324 s of wall time each over 30 runs, on 60 virtual x86-64 CPUs
